# The statistical mechanics of Zr2Ti2Mn3Fe2Sn3F44 (part 2 of 2)

The nominal charges in Zr2Ti2Mn3Fe2Sn3F44 are Zr +4, Ti +4, Mn +4, Fe +2, Sn +4 and F -1. This works out the orderings within each of its polymorphs, which polymorph is lowest at each temperature, and whether it would split into other compounds. These energies come from a learned interatomic potential, not from DFT, and are for static structures at zero pressure. Heights are in meV per atom above the lowest state that the search found. A structure is given by its space group, its conventional cell in Å and degrees, and one atom of each site, with its Wyckoff position and fractional coordinates. Wave vectors and meshes refer to the primitive cell that was calculated, which isn't always the one printed. An atom's neighbours are those within 1.2 times the distance of its nearest, with each distance scaled by the two atoms' covalent radii, and any within the sum of those radii.

## Framework F4

Framework F4 was taken from state S3535. In its cell of 56 atoms, Ti, Mn, Fe, Zr and Sn share sites, which gives 1663200 arrangements. With the shared sites taken as alike it has space group P1, and 1 symmetry operations map the cell on itself. 1230 distinct ones were relaxed. A lattice cluster expansion proposed most of them, by importance sampling, but every energy is the potential's own. In 672 the atoms left the framework as they relaxed.

At 300 K, kT = 0.02585 eV. For F4, the 10 largest terms g exp(−ΔE/kT), with ΔE in eV for the cell of 56 atoms above its lowest ordering, and g the number of arrangements that an ordering stands for:
1 × exp(−0.0000/0.02585) = 1
1 × exp(−0.0491/0.02585) = 0.1496
1 × exp(−0.0678/0.02585) = 0.07272
1 × exp(−0.1322/0.02585) = 0.006023
1 × exp(−0.1786/0.02585) = 0.0009977
1 × exp(−0.1908/0.02585) = 0.0006221
1 × exp(−0.2026/0.02585) = 0.0003948
1 × exp(−0.2107/0.02585) = 0.000289
1 × exp(−0.2533/0.02585) = 5.558e-05
1 × exp(−0.2709/0.02585) = 2.809e-05
The other 1220 orderings add 2.141e-05.
Z = 1.231, so F = −kT ln Z = -0.0054 eV for the cell, or -0.10 meV/atom. The mean ΔE is 0.0110 eV, so S = ln Z + ⟨ΔE⟩/kT = 0.208 + 0.425 = 0.633 k for the cell, against ln 1663200 = 14.324 k for a random arrangement.

At 900 K, kT = 0.07756 eV. For F4, the 10 largest terms g exp(−ΔE/kT), with ΔE in eV for the cell of 56 atoms above its lowest ordering, and g the number of arrangements that an ordering stands for:
1 × exp(−0.0000/0.07756) = 1
1 × exp(−0.0491/0.07756) = 0.5309
1 × exp(−0.0678/0.07756) = 0.4174
1 × exp(−0.1322/0.07756) = 0.1819
1 × exp(−0.1786/0.07756) = 0.09992
1 × exp(−0.1908/0.07756) = 0.08537
1 × exp(−0.2026/0.07756) = 0.07336
1 × exp(−0.2107/0.07756) = 0.06611
1 × exp(−0.2533/0.07756) = 0.03816
1 × exp(−0.2709/0.07756) = 0.0304
The other 1220 orderings add 0.09418.
Z = 2.618, so F = −kT ln Z = -0.0746 eV for the cell, or -1.33 meV/atom. The mean ΔE is 0.0743 eV, so S = ln Z + ⟨ΔE⟩/kT = 0.962 + 0.958 = 1.921 k for the cell, against ln 1663200 = 14.324 k for a random arrangement.

For F4 against temperature: the mean energy and the free energy of the arrangements (meV/atom above the lowest state, without vibrations), their entropy and heat capacity (k per atom), the lowest ordering's share, and the Warren–Cowley parameters of nearest shared sites (Ti-Mn, Ti-Fe, Ti-Zr, Ti-Sn, Mn-Fe, Mn-Zr, Mn-Sn, Fe-Zr, Fe-Sn, Zr-Sn), which are negative where unlike neighbours are commoner than by chance. Where the atoms' sizes differ much, that shell can miss the longer bonds, and since the parameters are normalised by the overall composition they can then pass their usual bounds. An ordering's symmetry copies count as arrangements here. A random arrangement's entropy is 0.256 k per atom.
100 K: E +42.0, F +42.0, S 0.000, C 0.002, lowest 100%, α 1.00 -1.99 1.00 1.00 -1.00 1.00 1.00 -2.00 -1.01 1.00; 100% has left the framework
200 K: E +42.0, F +42.0, S 0.005, C 0.012, lowest 93%, α 1.00 -1.84 1.00 0.96 -1.00 1.00 1.00 -2.00 -1.11 1.00; 100% has left the framework
300 K: E +42.2, F +41.9, S 0.011, C 0.016, lowest 81%, α 1.00 -1.63 1.00 0.88 -0.99 1.00 0.99 -1.98 -1.24 0.98; 100% has left the framework
450 K: E +42.4, F +41.7, S 0.018, C 0.019, lowest 66%, α 0.98 -1.41 1.00 0.77 -0.94 0.99 0.95 -1.92 -1.36 0.90; 100% has left the framework
600 K: E +42.7, F +41.4, S 0.024, C 0.022, lowest 54%, α 0.94 -1.27 1.00 0.71 -0.87 0.97 0.88 -1.82 -1.40 0.76; 100% has left the framework
750 K: E +43.0, F +41.1, S 0.030, C 0.024, lowest 45%, α 0.87 -1.16 1.00 0.68 -0.78 0.94 0.80 -1.72 -1.39 0.58; 100% has left the framework
900 K: E +43.3, F +40.6, S 0.034, C 0.027, lowest 38%, α 0.80 -1.06 1.00 0.68 -0.69 0.91 0.71 -1.63 -1.35 0.40; 100% has left the framework
1050 K: E +43.7, F +40.2, S 0.039, C 0.039, lowest 33%, α 0.73 -0.97 0.99 0.67 -0.60 0.88 0.64 -1.53 -1.31 0.23; 100% has left the framework
1200 K: E +44.4, F +39.6, S 0.046, C 0.075, lowest 28%, α 0.67 -0.86 0.98 0.61 -0.53 0.81 0.58 -1.42 -1.24 0.07; 98% has left the framework; 2.3% rests on samples worth 1 independent ones
1500 K: E +48.2, F +38.1, S 0.078, C 0.221, lowest 18%, α 0.62 -0.46 0.96 0.06 -0.50 0.49 0.55 -0.97 -0.83 -0.27; 82% has left the framework; 18% rests on samples worth 1 independent ones
1800 K: E +54.6, F +35.4, S 0.123, C 0.239, lowest 9.5%, α 0.69 0.11 0.91 -1.02 -0.63 -0.04 0.68 -0.31 -0.14 -0.58; 52% has left the framework; 48% rests on samples worth 1 independent ones

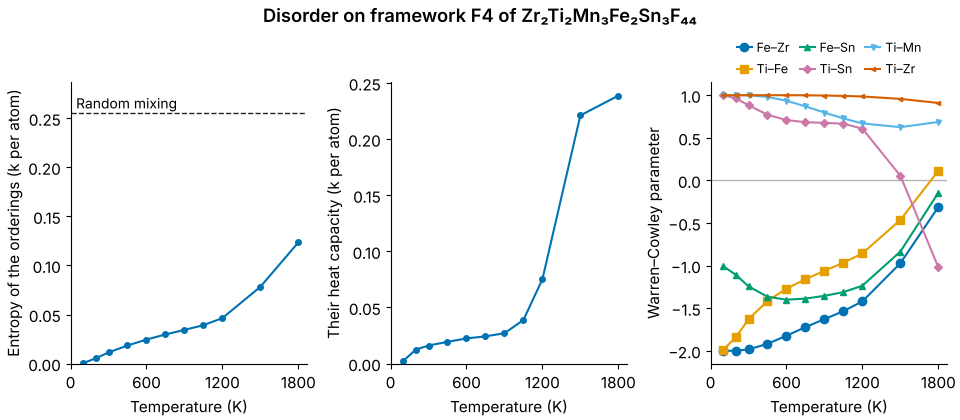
The orderings of framework F4 in equilibrium, without vibrations. Their entropy is 0.011 k per atom at 300 K and 0.034 at 900 K, against 0.256 for random mixing. A negative Warren–Cowley parameter means that unlike neighbours are commoner than by chance (the 6 largest of 10 pairs are shown); up to 100% of the weight is on orderings that left the framework.

The lowest ordering of F4:
P1; a 7.549, b 7.815, c 13.542, α 81.8, β 83.0, γ 85.7
Zr 0.423 0.498 0.473
Zr 0.452 0.600 0.206
Ti 0.398 0.093 0.256
Ti 0.795 0.116 0.393
Mn 0.707 0.187 0.806
Mn 0.997 0.816 0.720
Mn 0.476 0.544 0.927
Fe 0.636 0.599 0.654
Fe 0.741 0.961 0.065
Sn 0.019 0.340 0.965
Sn 0.951 0.626 0.169
Sn 0.365 0.974 0.537
F 0.442 0.492 0.071
F 0.460 0.814 0.645
F 0.937 0.930 0.384
F 0.362 0.204 0.568
F 0.586 0.303 0.420
F 0.153 0.892 0.783
F 0.203 0.692 0.156
F 0.801 0.482 0.976
F 0.963 0.538 0.303
F 0.421 0.759 0.938
F 0.656 0.601 0.510
F 0.925 0.769 0.036
F 0.748 0.381 0.691
F 0.847 0.233 0.275
F 0.558 0.319 0.905
F 0.178 0.481 0.514
F 0.205 0.167 0.978
F 0.909 0.209 0.474
F 0.879 0.712 0.826
F 0.432 0.482 0.626
F 0.290 0.537 0.335
F 0.825 0.748 0.641
F 0.362 0.862 0.256
F 0.191 0.167 0.219
F 0.118 0.942 0.593
F 0.559 0.793 0.102
F 0.551 0.604 0.791
F 0.829 0.854 0.197
F 0.516 0.121 0.771
F 0.196 0.506 0.908
F 0.627 0.988 0.499
F 0.300 0.089 0.399
F 0.128 0.634 0.696
F 0.540 0.099 0.132
F 0.466 0.327 0.243
F 0.058 0.432 0.097
F 0.854 0.026 0.729
F 0.358 0.771 0.466
F 0.881 0.155 0.060
F 0.605 0.022 0.319
F 0.710 0.005 0.933
F 0.925 0.263 0.849
F 0.582 0.619 0.326
F 0.721 0.524 0.164
Zr has 7 or 8 F at 1.87–2.31 Å; Ti has 6 F at 1.73–2.10 Å; Mn has 4 to 6 F at 1.71–2.03 Å (uncounted ones from 2.06); Fe has 6 F at 1.81–2.06 Å; Sn has 6 F at 1.86–2.08 Å.
Volume 13.99 Å³/atom. Energy +42.0 meV/atom.

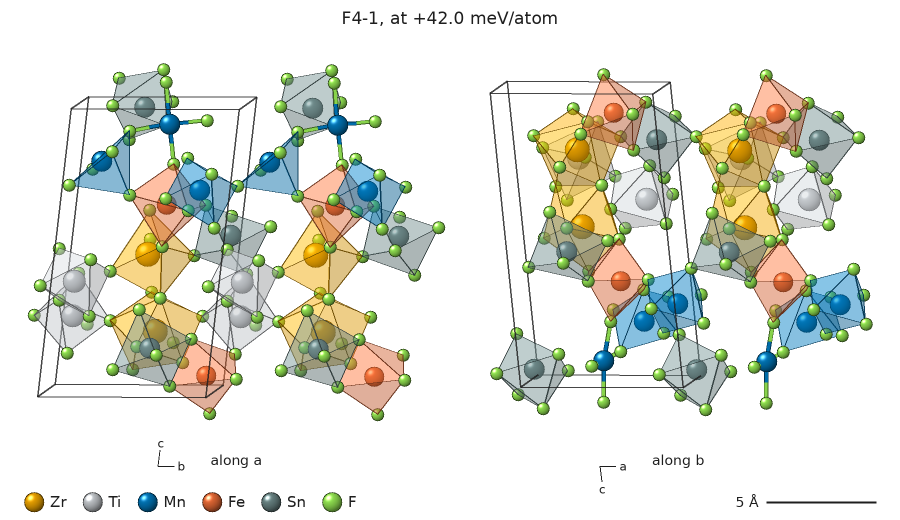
F4-1, at +42.0 meV/atom, seen along a (left) and along b (right), with its conventional cell outlined. Polyhedra are drawn round Zr, Ti, Mn, Fe and Sn where four to nine neighbours enclose it.

The special quasirandom structure of F4, relaxed:
P1; a 7.501, b 7.731, c 14.679, α 86.9, β 88.0, γ 84.2
Zr 0.978 0.407 0.956
Zr 0.548 0.567 0.665
Ti 0.827 0.120 0.408
Ti 0.983 0.661 0.138
Mn 0.685 0.040 0.056
Mn 0.475 0.664 0.155
Mn 0.470 0.528 0.928
Fe 0.994 0.743 0.761
Fe 0.427 0.080 0.267
Sn 0.669 0.129 0.815
Sn 0.488 0.532 0.438
Sn 0.402 0.998 0.523
F 0.514 0.507 0.063
F 0.489 0.820 0.628
F 0.985 0.942 0.393
F 0.469 0.181 0.590
F 0.596 0.294 0.426
F 0.074 0.851 0.851
F 0.213 0.718 0.104
F 0.719 0.518 0.907
F 0.039 0.644 0.251
F 0.443 0.752 0.923
F 0.676 0.554 0.536
F 0.919 0.660 0.005
F 0.653 0.320 0.714
F 0.914 0.278 0.336
F 0.514 0.279 0.902
F 0.035 0.394 0.597
F 0.130 0.198 0.966
F 0.875 0.191 0.515
F 0.019 0.518 0.826
F 0.379 0.501 0.573
F 0.269 0.468 0.402
F 0.774 0.646 0.709
F 0.420 0.843 0.242
F 0.228 0.183 0.225
F 0.165 0.002 0.566
F 0.547 0.858 0.075
F 0.424 0.553 0.783
F 0.892 0.901 0.120
F 0.464 0.035 0.781
F 0.227 0.504 0.954
F 0.654 0.959 0.479
F 0.345 0.089 0.396
F 0.163 0.697 0.675
F 0.563 0.142 0.152
F 0.422 0.499 0.234
F 0.028 0.427 0.101
F 0.820 0.962 0.742
F 0.377 0.773 0.463
F 0.792 0.241 0.028
F 0.665 0.062 0.312
F 0.712 0.981 0.931
F 0.876 0.236 0.851
F 0.643 0.633 0.353
F 0.748 0.621 0.169
Zr has 6 or 8 F at 1.89–2.29 Å; Ti has 6 F at 1.72–2.10 Å; Mn has 5 F at 1.72–2.06 Å (uncounted ones from 2.12); Fe has 5 F at 1.74–2.07 Å; Sn has 6 F at 1.87–2.12 Å.
Volume 15.09 Å³/atom. Energy +109.7 meV/atom.

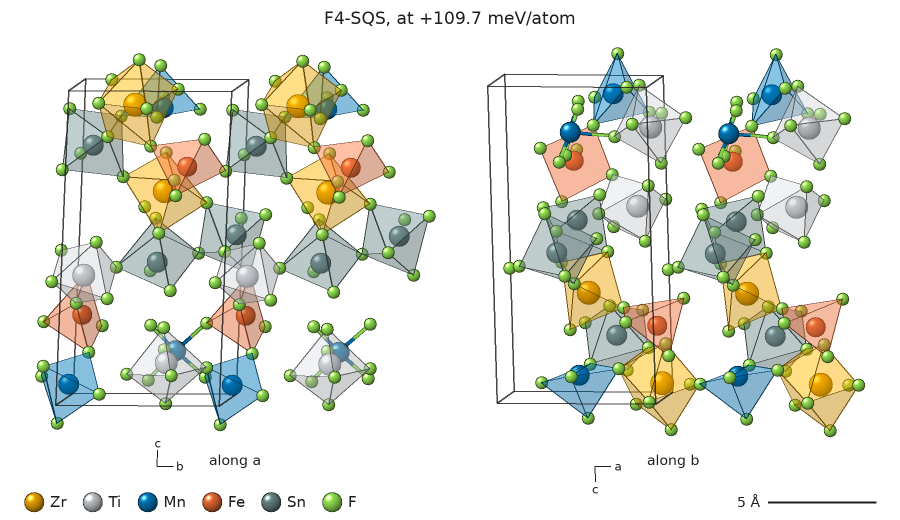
F4-SQS, at +109.7 meV/atom, seen along a (left) and along b (right), with its conventional cell outlined. Polyhedra are drawn round Zr, Ti, Mn, Fe and Sn where four to nine neighbours enclose it.

## Competing phases

333 phases of these elements were relaxed in the same potential. They are known or predicted structures, some with an element swapped. The lowest mixture of them with the composition Zr2Ti2Mn3Fe2Sn3F44, by shares of the atoms, with formation energies in eV per atom:
0.0893 of MnF4 (I41/a), -2.2655
0.1429 of FeF3 (R-3c), -2.5674
0.1429 of MnF3 (C2/c), -2.6757
0.2679 of SnF4 (I4/mmm), -2.5521
0.1786 of TiF4 (Pnma), -3.4240
0.1786 of ZrF4 (P42/m), -3.9474
The mixture's formation energy is -2.9512 and that of the lowest state of Zr2Ti2Mn3Fe2Sn3F44 is -2.9219 eV per atom, so the crystal lies 29.3 meV/atom above the mixture at 0 K, without zero-point energy. At 0 K in this potential, Zr2Ti2Mn3Fe2Sn3F44 is unstable against decomposition into MnF4, FeF3, MnF3, SnF4, TiF4 and ZrF4. A competing phase that the list lacks would raise that height.

Other phases, with the space group that each started in, its formation energy in eV per atom and its height in meV per atom above that mixture's plane:
ZrF4 (P21/c) -3.947, 0
Zr3FeF15 (R-3c) -3.657, 0
ZrF4 (C2/c) -3.945, +2
MnF3 (Pnma) -2.671, +4
TiF4 (P21/c) -3.414, +10
FeF3 (P321) -2.556, +12
MnF4 (C2/c) -2.253, +12
MnF4 (P21/c) -2.249, +16
Mn2F7 (P21) -2.427, +21
Mn2F7 (P21) -2.426, +22
FeF3 (Fd-3m) -2.540, +28
TiF4 (P-1) -3.390, +34
MnF3 (P4/mbm) -2.640, +35
MnF4 (P42/mnm) -2.230, +36
Mn2F7 (Imma) -2.404, +43
Mn2F7 (C2/c) -2.401, +47
MnSnF6 (R-3) -2.805, +50
SnF4 (Cc) -2.486, +66
TiMnF6 (R-3) -3.313, +87
TiMnF6 (Fm-3m) -3.307, +93
Zr3TiF15 (R-3c) -3.866, +119
ZrMnF6 (C2/m) -3.587, +140
ZrMnF6 (R-3) -3.575, +152
ZrMnF6 (Fm-3m) -3.574, +153
Fe2F7 (P21) -2.195, +157
Mn2F5 (P-1) -2.800, +169
Mn3FeF10 (P-1) -2.764, +174
Mn2F5 (C2/c) -2.779, +190
FeSnF6 (R-3) -2.605, +195
ZrMn2F8 (I-42m) -3.421, +206
MnF5 (Pbcm) -1.766, +226
MnF5 (P21) -1.759, +233
TiFeF6 (R-3) -3.108, +238
MnF5 (Pnma) -1.753, +239
Fe2F7 (C2/c) -2.108, +243
Mn2F5 (C2/c) -2.725, +244
Fe2F7 (P21/c) -2.103, +248
MnF5 (Cmce) -1.739, +253
Mn3F7 (C2) -2.830, +256
FeF4 (I41/a) -1.921, +258
FeF4 (P21/c) -1.920, +259
ZrFeF6 (R-3) -3.378, +295
Mn7F16 (R-3) -2.825, +297
ZrFeF6 (Fm-3m) -3.376, +297
MnFe2F7 (C2/c) -2.641, +358
MnF2 (P42/mnm) -2.962, +398
MnF2 (Pbcn) -2.960, +400
FeF6 (C2/c) -1.316, +419
MnF2 (P4/nbm) -2.926, +434
MnF6 (R-3) -1.345, +452
MnF6 (Pnma) -1.345, +452
MnF6 (Im-3m) -1.315, +481
SnF3 (C2/c) -2.539, +495
SnF3 (P42/mcm) -2.524, +510
Mn2FeF6 (P42/mnm) -2.795, +516
Fe2F13 (P-1) -1.144, +516
TiSnF6 (C2/c) -3.053, +526
SnF3 (Fm-3m) -2.507, +527
SnF3 (P-1) -2.496, +538
TiSnF6 (P2/c) -3.035, +544
ZrSnF6 (P2/c) -3.353, +554
ZrSnF6 (Cmme) -3.350, +556
TiSnF6 (Fm-3m) -3.014, +565
MnFeF4 (P21/c) -2.713, +574
FeF6 (Pnma) -1.158, +577
TiF3 (C2/c) -3.543, +581
TiF3 (Pm-3m) -3.526, +598
F2 (C2/c) 0.000, +625
F2 (Cmce) 0.001, +625
F2 (C2/m) 0.002, +626
F2 (C2/m) 0.002, +627
MnFe2F6 (P42/mnm) -2.630, +633
Sn3F8 (P21/c) -2.513, +740
FeF2 (P42/mnm) -2.468, +747
FeF2 (Pbcn) -2.443, +772
TiSn2F8 (C2/m) -2.857, +792
FeF2 (P4/nbm) -2.383, +832
ZrTiF6 (Fm-3m) -3.607, +844
ZrSn2F8 (C2/m) -3.041, +846
MnSnF4 (P-1) -2.637, +961
Sn5F12 (P21/c) -2.447, +1012
ZrSn3F10 (Cmcm) -2.857, +1019
Sn7F16 (C2/c) -2.426, +1132
FeSnF4 (P-1) -2.394, +1132
TiSn6F16 (C2/c) -2.608, +1140
FeSn2F6 (P21/c) -2.352, +1278
SnF2 (C2/c) -2.340, +1497
SnF2 (P212121) -2.338, +1500
SnF2 (P41212) -2.337, +1500
TiF2 (Fm-3m) -3.078, +2212
TiF (R-3m) -2.335, +5288
ZrF (R-3m) -2.351, +6580
Fe (Im-3m) 0.000, +8396
Fe (I4/mmm) 0.000, +8396
Fe (Fmmm) 0.000, +8396
MnFe15 (Pm-3m) 0.020, +8443
MnFe7 (I4/mmm) 0.041, +8491
MnFe7 (Im-3m) 0.045, +8495
Fe (Fm-3m) 0.152, +8548
Fe5Sn (P-3m1) 0.016, +8723
Fe13Sn3 (Pm-3m) 0.023, +8768
Mn7Fe3 (P21) 0.071, +8770
Mn5Fe (Cmmm) 0.065, +8822
Mn (I-43m) 0.000, +8829
Mn (P4132) 0.033, +8861
Fe3Sn (P63/mmc) 0.010, +8872
Mn (Fm-3m) 0.045, +8874
Fe3Sn (Pm-3m) 0.045, +8907
Fe3Sn2 (R-3m) -0.006, +9136
Mn3Sn (P63/mmc) -0.019, +9168
Mn3Sn (Pmmn) -0.008, +9179
Mn3Sn (Pm-3m) -0.004, +9184
TiMn12 (I4/mmm) 0.031, +9306
FeSn (P6/mmm) -0.014, +9315
Mn2Sn (P63/mmc) 0.009, +9315
Mn3Sn2 (Pnma) -0.057, +9345
MnFe2Sn3 (Cmmm) -0.044, +9357
TiFe5 (Cmmm) -0.074, +9360
Mn3Sn2 (R-3m) -0.030, +9372
Mn5Sn3 (P63/mcm) 0.028, +9394
Mn2FeSn3 (Cmmm) -0.063, +9410
TiMnFe4 (F-43m) -0.087, +9418
ZrMn12 (I4/mmm) -0.033, +9442
MnSn (P6/mmm) -0.069, +9476
Mn7Sn8 (P2/m) -0.016, +9577
MnSn (P63/mmc) 0.047, +9592
TiFe4Sn (F-43m) -0.137, +9607
Zr2Mn17 (R-3m) -0.015, +9699
Ti5Mn24 (I-43m) -0.105, +9723
MnSn2 (I4/mcm) -0.049, +9735
MnSn2 (Fddd) -0.042, +9742
ZrFe5 (F-43m) -0.087, +9782
TiMn6Sn6 (P6/mmm) -0.115, +9820
TiFe3 (Fm-3m) -0.117, +9835
Ti3Fe8Sn (R3m) -0.172, +9936
ZrMn6Sn6 (P6/mmm) -0.183, +9954
ZrFe4Sn (F-43m) -0.187, +9994
ZrTi2Fe9 (R-3m) -0.121, +10050
Zr6Fe23 (Fm-3m) -0.121, +10104
TiFe2Sn (Fm-3m) -0.250, +10168
ZrMn5 (F-43m) -0.045, +10185
Zr5Mn24 (I-43m) -0.051, +10228
Zr2Fe7 (C2/m) -0.118, +10243
Sn (Fd-3m) 0.000, +10262
TiFe2 (Fd-3m) -0.201, +10270
TiFe2 (P63/mmc) -0.195, +10276
TiFe2 (P63/mmc) -0.190, +10282
Sn (I41/amd) 0.037, +10298
TiMn3 (Pm-3m) 0.040, +10317
TiMn3 (P63/mmc) 0.042, +10319
Sn (Pm-3n) 0.063, +10324
TiMn3 (P63/mmc) 0.050, +10326
Sn (I4/mmm) 0.085, +10347
Ti2MnFe3 (P63/mmc) -0.181, +10362
TiMnFe (Imma) -0.168, +10447
Zr6Mn23 (Fm-3m) -0.113, +10456
ZrFe3 (P63/mmc) -0.141, +10465
Zr3MnFe8 (R3m) -0.175, +10467
TiMn2Sn (Fm-3m) -0.166, +10469
Ti2Mn3Fe (P63/mmc) -0.179, +10509
Ti4Mn7Fe (P-3m1) -0.185, +10538
ZrTi2Mn9 (R-3m) 0.053, +10548
Zr3Fe8Sn (R3m) -0.213, +10549
TiMn2 (P63/mmc) -0.193, +10567
TiMn2 (P63/mmc) -0.185, +10575
TiMnSn4 (P6222) -0.168, +10582
TiMn2 (Fd-3m) -0.176, +10584
Zr2Mn7 (C2/m) -0.069, +10629
ZrTiFe4 (F-43m) -0.213, +10694
ZrTiFe4 (P-3m1) -0.195, +10712
Ti2Mn3Sn2 (R3m) -0.128, +10766
ZrMn3 (P3m1) -0.124, +10807
Ti5Fe7 (P-3m1) -0.169, +10821
Ti3Fe4 (R-3) -0.226, +10838
Zr3TiFe8 (R3m) -0.217, +10908
ZrMn3 (P63/mmc) 0.042, +10974
ZrTiMn4 (P-3m1) -0.179, +11017
TiMnSn (Ima2) -0.213, +11024
Ti5Mn7 (P-3m1) -0.157, +11085
ZrFe2 (Fd-3m) -0.226, +11117
ZrMn2Sn (Fm-3m) -0.170, +11120
ZrFe2 (P63/mmc) -0.219, +11124
ZrFe2 (P63/mmc) -0.214, +11129
Zr8Mn21 (P-1) 0.020, +11169
Ti3Mn4 (R-3) -0.140, +11171
TiFe (Pm-3m) -0.309, +11199
Zr2MnFe3 (R-3m) -0.210, +11206
Zr3TiMn8 (P3m1) -0.182, +11232
Ti6MnFe5 (Cmmm) -0.288, +11257
Ti5MnFe4 (P4/mmm) -0.280, +11272
Ti4MnFe3 (P4/mmm) -0.271, +11291
ZrMnFe (Imma) -0.190, +11298
ZrMnFe (Amm2) -0.181, +11306
Ti3MnFe2 (P4/mmm) -0.257, +11324
Zr2Fe3Sn (P63/mmc) -0.304, +11351
Zr2Mn3Fe (R-3m) -0.181, +11379
Ti2MnFe (Fm-3m) -0.222, +11395
TiSn2 (Fddd) -0.286, +11428
ZrMn2 (P63/mmc) -0.188, +11444
ZrMn2 (P63/mmc) -0.186, +11446
TiSn2 (Fddd) -0.269, +11446
ZrMn2 (Fd-3m) -0.184, +11448
Ti3Mn2Fe (P4/mmm) -0.204, +11449
TiSn2 (P6222) -0.265, +11450
Ti4Mn3Fe (P4/mmm) -0.191, +11480
Ti5Mn4Fe (P4/mmm) -0.183, +11499
Ti6Mn5Fe (Immm) -0.177, +11512
TiFe (Cmcm) 0.033, +11542
TiMn (Pm-3m) -0.152, +11573
Ti2Sn3 (Cmce) -0.365, +11640
ZrMnSn (Pnma) -0.384, +11726
Ti3Fe2 (P4/mmm) -0.220, +11911
Ti5Mn4 (P-3m1) -0.135, +11912
Ti2MnSn (F-43m) -0.154, +11930
ZrSn2 (Fddd) -0.528, +12059
ZrSn2 (P6222) -0.520, +12067
ZrSn2 (Cmcm) -0.492, +12095
Ti5FeSn3 (P63/mcm) -0.371, +12106
Ti5Fe3 (P4/mmm) -0.178, +12109
Ti5MnSn3 (P63/mcm) -0.356, +12169
Ti6Sn5 (P63/mmc) -0.439, +12200
Ti3Mn2 (P4/mmm) -0.100, +12204
Ti6Sn5 (Ibam) -0.422, +12217
Ti6Sn5 (Immm) -0.416, +12224
Zr5Mn7 (P-3m1) -0.106, +12227
Ti5Sn4 (P63/mcm) -0.419, +12264
Ti24Sn19 (P2/m) -0.426, +12269
Ti5Sn4 (Pnma) -0.387, +12297
Ti5Sn4 (P41212) -0.366, +12317
Zr7Mn10 (Cmce) 0.053, +12345
Zr6Fe7 (R-3m) -0.122, +12355
ZrTi6Sn6 (P6/mmm) -0.455, +12356
Ti5Mn3 (P4/mmm) -0.091, +12358
Ti2Fe (Cmcm) -0.157, +12390
Ti10Sn7 (P-31m) -0.426, +12400
Ti2Fe (Fd-3m) -0.126, +12420
Ti20Sn13 (P2/m) -0.426, +12478
Zr2Sn3 (Cmce) -0.504, +12548
Ti5Sn3 (P63/mcm) -0.428, +12559
Ti2Mn (Cmcm) -0.096, +12594
Zr6Mn7 (C2/m) -0.099, +12611
Ti2Mn (Fd-3m) -0.059, +12631
Ti6FeSn2 (P-62m) -0.304, +12657
Ti2Mn (P-3m1) -0.030, +12660
Ti7Sn4 (R-3m) -0.370, +12666
ZrFe (Pm-3m) -0.138, +12679
Zr2Ti3Sn4 (P21/c) -0.546, +12719
Ti6MnSn2 (P-62m) -0.280, +12729
Ti2Sn (Pnma) -0.407, +12762
Ti2Sn (P63/mmc) -0.392, +12777
ZrTi6Sn4 (R-3m) -0.458, +12816
ZrMn (Fd-3m) -0.121, +12913
Ti3Fe (Immm) -0.099, +12966
ZrMn (Pm-3m) -0.004, +13030
Ti5Sn2 (C2/m) -0.343, +13032
ZrMn (Cmcm) 0.044, +13078
Ti3Mn (Immm) -0.075, +13098
Ti3Sn (Cmcm) -0.349, +13182
Ti3Sn (P63/mmc) -0.348, +13184
Ti3Sn (Pmmn) -0.340, +13192
Ti3Sn (Pm-3n) -0.329, +13202
Zr5Ti5Sn6 (Amm2) -0.595, +13209
Ti7Mn2 (C2/m) -0.057, +13277
Ti4Fe (I4/m) -0.067, +13310
Zr3Ti2Sn3 (P63/mcm) -0.629, +13339
Ti4Mn (I4/m) -0.042, +13421
Zr5Sn4 (P63/mcm) -0.698, +13440
Zr6Sn5 (P63/mmc) -0.622, +13445
Zr5Sn4 (P41212) -0.649, +13488
ZrTiSn (P-62m) -0.543, +13497
ZrTiSn (P4/nmm) -0.532, +13508
Ti4Sn (Imma) -0.221, +13529
Ti13Sn3 (Pmm2) -0.243, +13561
Ti5Mn (P4/mmm) 0.006, +13662
Ti5Sn (Cmmm) -0.211, +13684
Zr10Sn7 (P-31m) -0.679, +13686
ZrTi2Sn (Cmcm) -0.422, +13764
Zr20Sn13 (P2/m) -0.674, +13816
Zr3Sn2 (P4/mbm) -0.614, +13833
Zr5Sn3 (P63/mcm) -0.672, +13950
Ti8Sn (I4/mmm) -0.125, +14012
Zr2Fe (I4/mcm) -0.060, +14231
Zr2Fe (Fd-3m) -0.039, +14252
Zr6FeSn2 (P-62m) -0.433, +14273
Zr2Sn (Pnma) -0.570, +14343
Zr2Sn (P63/mmc) -0.562, +14350
Zr6MnSn2 (P-62m) -0.399, +14355
Zr2Sn (I4/mcm) -0.533, +14379
Zr2Mn (Fd-3m) -0.003, +14432
Zr2Mn (I4/mcm) 0.030, +14466
Ti (P63/mmc) 0.000, +14621
Ti (P6/mmm) 0.010, +14631
Ti (Fm-3m) 0.069, +14690
Zr3Fe (Cmcm) -0.049, +14979
Zr3Sn (Pm-3m) -0.423, +15071
Zr3Sn (P63/mmc) -0.419, +15075
Zr3Sn (Pm-3n) -0.414, +15080
ZrTi5 (C2/c) 0.031, +15089
Zr3Sn (I4/mmm) -0.400, +15094
Zr3Ti13 (Amm2) 0.031, +15143
ZrTi3 (P63/mmc) 0.021, +15297
Zr4Fe (I4/m) -0.013, +15457
ZrTi2 (P6/mmm) 0.030, +15524
Zr4Mn (I4/m) 0.020, +15576
Zr3Ti4 (P63/m) 0.025, +15768
Zr5Sn (Cmmm) -0.269, +15806
Zr5Sn (P-62m) -0.223, +15853
Zr5Mn (Cmmm) 0.031, +15868
ZrTi (Amm2) 0.026, +15956
Zr13Fe2 (P-1) 0.010, +16069
Zr4Ti3 (P63/m) 0.030, +16147
Zr7Sn (Fm-3m) -0.175, +16191
Zr3Ti2 (C2/c) 0.033, +16224
Zr8Sn (I4/mmm) -0.170, +16293
Zr2Ti (Cmcm) 0.022, +16388
Zr3Ti (P63/mmc) 0.021, +16605
Zr5Ti (P-62m) 0.019, +16821
Zr13Ti2 (P-1) 0.014, +16903
Zr (Ibam) 0.000, +17238
Zr (P63/mmc) 0.001, +17239
Zr (Fm-3m) 0.045, +17283
Zr (Im-3m) 0.113, +17351

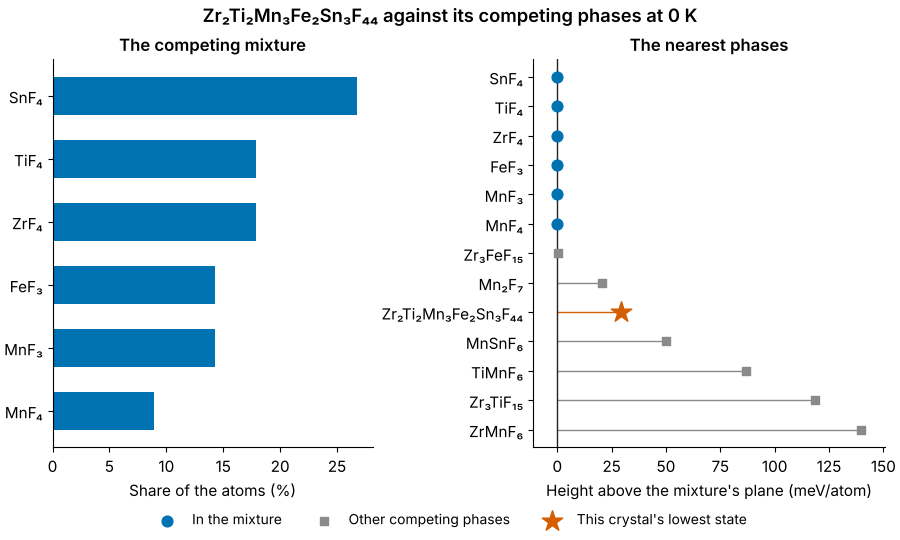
At 0 K the lowest state of Zr2Ti2Mn3Fe2Sn3F44 lies 29.3 meV/atom above the lowest mixture of the competing phases that were tried, which by shares of the atoms is 27% SnF4, 18% TiF4, 18% ZrF4, 14% FeF3, 14% MnF3 and 8.9% MnF4. On the right, the lowest form of each nearby phase is set against a plane through the mixture's energies.

## The polymorphs against temperature

A polymorph is one ordered structure, or one framework with all its orderings, and states of nearly the same structure count as one. Its free energy is its static energy, with the free energy of its own orderings if it has any, plus harmonic vibrations, which for a framework are interpolated between those of up to three orderings. The symmetry copies of a framework's lowest ordering don't count as entropy in it, though some may remain where its symmetry wasn't found. Polymorphs don't mix: at each temperature the crystal takes the one of lowest free energy. The harmonic estimate flatters floppy frameworks, above all when hot, and knows nothing of melting. Orderings are worked out for only a few frameworks at most, so any other polymorph has no entropy of mixing, and its free energy is an upper bound.

The polymorphs in order of free energy at 300 K, with the space group (at a tolerance of its own, so it can differ from the other tables') and the volume in Å³/atom of the lowest state, and the energy in meV per atom above the products: static, and then the free energy at 100, 300, 600 and 900 K:
F1, P1, 12.66: +29.4; +29.1, +28.5, +30.5, +55.9 (orderings of one framework)
F3, P1, 13.17: +33.8; +33.1, +30.9, +30.9, +54.8 (orderings of one framework)
F2, P1, 12.69: +36.2; +36.2, +34.8, +34.9, +58.3 (orderings of one framework)
S790, P1, 15.00: +48.8; +47.3, +44.1, +42.8, +65.9
S598, P1, 14.16: +46.9; +46.5, +45.1, +46.6, +72.6 (vibrations borrowed from the most alike state)
S554, P1, 14.21: +46.4; +46.0, +45.1, +47.4, +73.9 (vibrations borrowed from the most alike state)
S911, P1, 14.24: +50.0; +48.5, +45.3, +44.0, +67.1
S653, P1, 13.85: +47.4; +47.1, +45.6, +47.2, +73.1
S621, P1, 14.07: +47.1; +47.0, +45.6, +47.5, +73.7 (orderings of one framework, which takes in F4)
S816, P1, 14.51: +49.0; +48.3, +46.2, +46.7, +71.6 (vibrations borrowed from the most alike state)
S922, P1, 14.01: +49.9; +49.0, +46.6, +46.5, +70.9 (its lowest state is S908; vibrations borrowed from the most alike state)
S857, P1, 14.15: +49.5; +48.8, +46.6, +47.1, +72.0
S585, P1, 12.69: +46.7; +47.0, +46.8, +50.4, +78.3 (vibrations borrowed from the most alike state)
S735, P1, 13.67: +48.2; +48.2, +47.3, +49.9, +76.8 (vibrations borrowed from the most alike state)
S1179, P1, 15.24: +52.3; +51.0, +48.0, +47.1, +70.7 (vibrations borrowed from the most alike state)
S798, P1, 12.31: +48.9; +49.0, +48.1, +50.6, +77.5 (vibrations borrowed from the most alike state)
S1394, P1, 15.02: +54.5; +53.1, +50.2, +49.3, +72.8 (vibrations borrowed from the most alike state)
S1769, P1, 13.60: +59.5; +59.5, +59.1, +62.3, +89.8 (vibrations borrowed from the most alike state)
S2065, P1, 13.16: +66.3; +66.3, +66.1, +69.4, +97.1 (vibrations borrowed from the most alike state)
F4-1, P1, 13.99: +71.3; +70.6, +68.1, +68.0, +92.2 (vibrations borrowed from the most alike state)

Would Zr2Ti2Mn3Fe2Sn3F44 split into other compounds? At each temperature in K, its lowest polymorph, that polymorph's free energy in meV per atom above the products', so that it splits where this is positive, and the reaction:
0 (static): S1, +29.3; Zr2Ti2Mn3Fe2Sn3F44 → MnF4 + 2 FeF3 + 2 MnF3 + 3 SnF4 + 2 TiF4 + 2 ZrF4
100: F1, +29.1; 3 Zr2Ti2Mn3Fe2Sn3F44 → 6 MnF3 + 3 MnF4 + 9 SnF4 + 6 TiF4 + 2 Zr3FeF15 + 4 FeF3
200: F1, +28.8; 3 Zr2Ti2Mn3Fe2Sn3F44 → 6 MnF3 + 3 MnF4 + 9 SnF4 + 6 TiF4 + 2 Zr3FeF15 + 4 FeF3
300: F1, +28.5; 3 Zr2Ti2Mn3Fe2Sn3F44 → 6 MnF3 + 3 MnF4 + 9 SnF4 + 6 TiF4 + 2 Zr3FeF15 + 4 FeF3
450: F1, +27.8; Zr2Ti2Mn3Fe2Sn3F44 → 2 MnF3 + MnF4 + 3 SnF4 + 2 TiF4 + 2 ZrF4 + 2 FeF3
600: F1, +30.5; Zr2Ti2Mn3Fe2Sn3F44 → 2 MnF3 + MnF4 + 3 SnF4 + 2 ZrF4 + 2 FeF3 + 2 TiF4 (gas)
750: F3, +39.5; 2 Zr2Ti2Mn3Fe2Sn3F44 → 6 MnF3 + 6 SnF4 + 4 ZrF4 + 4 FeF3 + 4 TiF4 (gas) + F2 (gas)
900: F3, +54.8; 2 Zr2Ti2Mn3Fe2Sn3F44 → 4 ZrF4 + 6 MnF3 + 4 FeF3 + 6 SnF4 (gas) + 4 TiF4 (gas) + F2 (gas)

In this potential, at 100, 200 and 300 K Zr2Ti2Mn3Fe2Sn3F44 is unstable, and would split into FeF3, MnF3, MnF4, SnF4, TiF4 and Zr3FeF15; at 450 K it is unstable, and would split into FeF3, MnF3, MnF4, SnF4, TiF4 and ZrF4; at 600 K it is unstable, and would split into FeF3, MnF3, MnF4, SnF4, ZrF4 and TiF4 gas; at 750 K it is unstable, and would split into FeF3, MnF3, SnF4, ZrF4, F2 gas and TiF4 gas; at 900 K it is unstable, and would split into FeF3, MnF3, ZrF4, F2 gas, SnF4 gas and TiF4 gas. The products are the lowest mixture of the competing phases at each temperature, as ordered harmonic solids or ideal gases at 1 bar. There are no liquids, so a temperature at which a gas appears is rough. They form no solid solutions, which flatters a hot crystal. Nothing here says how fast it would split. SnF4 and TiF4 had over 1% of imaginary modes in a small supercell, which were counted as real, so the products' free energy is rough.

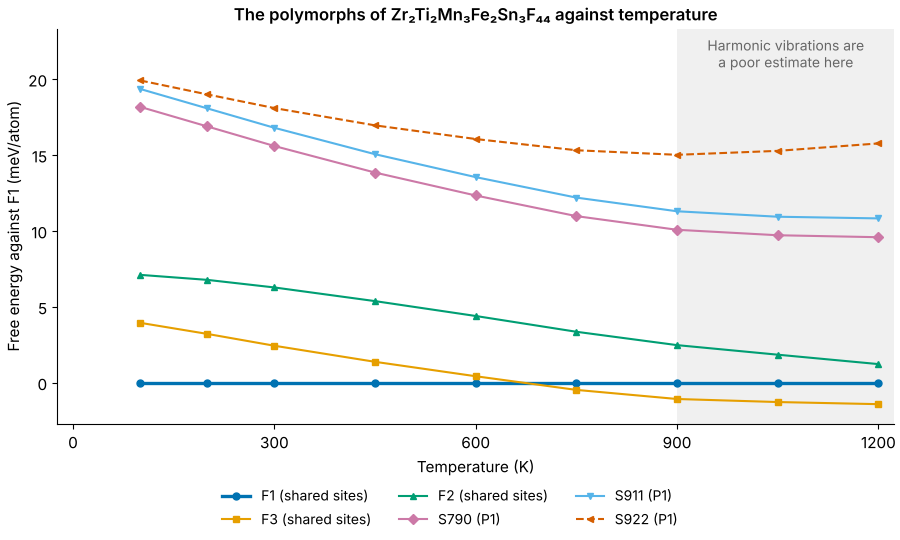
The free energies of the 6 polymorphs that come nearest to the lowest at some temperature up to 900 K, each with harmonic vibrations and any orderings of its own. The lowest is F1 from 100 to 600 K and F3 from 750 to 900 K. The next is F3 at 300 K, 2.4 meV/atom higher, and F1 at 900 K, 1.1 meV/atom higher. Dashed lines are rough: S922 has a like state's vibrations.

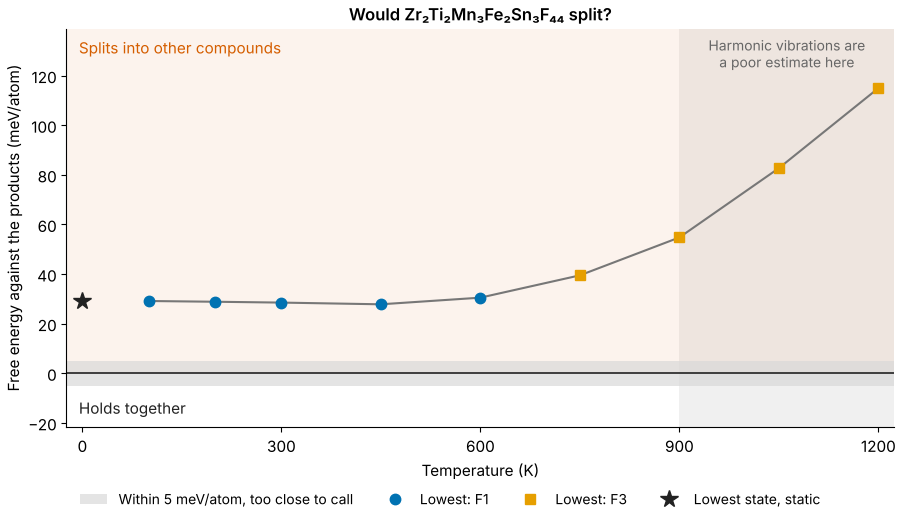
The free energy of the lowest polymorph against the lowest products at each temperature, in the learned potential with harmonic vibrations on both sides. It lies at +28.5 meV/atom at 300 K and +54.8 at 900 K. The products are FeF3, MnF3, MnF4, SnF4, TiF4 and Zr3FeF15 at 300 K, and FeF3, MnF3, ZrF4, F2 gas, SnF4 gas and TiF4 gas at 900 K. By 1200 K they are FeF3, MnF3, MnF4 gas, SnF4 gas, TiF4 gas and ZrF4 gas. They form no solid solutions, and nothing is allowed to melt.
